# Raman spectra of a single crystal: CeV3SbF20, polymorph S1

The nominal charges in CeV3SbF20 are Ce +3, V +4, Sb +5 and F -1.

The modes are from r²SCAN+rVV10 with a Hubbard U of 4.28 eV on Ce and 5.24 eV on V, and the response to a field from HSE06, in our DFT code. The log of the vibrations tells of the spins and the U.

A single crystal shows a mode's Raman tensor entry by entry. With the laser polarised along i and the analyser along j, a line's area goes as the square of the entry ij, summed over a degenerate mode's partners, times (ν₀ − ν)⁴ (n + 1)/ν, as in a powder. The tensors are those calculated for the Raman spectrum, in the Cartesian axes of the relaxed cell, and are printed in its log.

The largest area is that of the mode at 652 cm⁻¹ (A) in the geometry xx, where the squared entry is 5.6381 Å⁴/amu. With that as 100, at 532 nm and 300 K, the areas are:

| cm⁻¹ | Symmetry | xx | yy | zz | yz | xz | xy |
| --- | --- | --- | --- | --- | --- | --- | --- |
| 37.6 | A | 1.0 | 0.0 | 0.5 | 0.4 | 0.0 | 1.4 |
| 65.8 | A | 0.1 | 2.5 | 3.7 | 0.5 | 0.0 | 0.0 |
| 70.7 | A | 0.9 | 0.2 | 4.8 | 3.2 | 0.8 | 0.7 |
| 78.6 | A | 0.4 | 0.5 | 0.0 | 0.4 | 0.9 | 0.3 |
| 80.8 | A | 0.8 | 5.2 | 20.1 | 0.6 | 0.9 | 0.3 |
| 86.9 | A | 0.1 | 1.8 | 1.7 | 0.0 | 0.3 | 1.6 |
| 92.9 | A | 0.9 | 0.8 | 2.3 | 0.6 | 0.0 | 1.5 |
| 98.2 | A | 0.6 | 4.8 | 2.6 | 0.1 | 0.4 | 1.7 |
| 104.8 | A | 0.2 | 0.2 | 9.6 | 0.1 | 0.3 | 0.1 |
| 107.7 | A | 0.1 | 0.9 | 4.6 | 0.7 | 4.2 | 0.4 |
| 110.4 | A | 0.4 | 0.2 | 0.3 | 0.0 | 0.3 | 0.0 |
| 119.5 | A | 0.3 | 0.7 | 6.1 | 0.0 | 0.3 | 0.8 |
| 125.5 | A | 0.7 | 0.7 | 1.3 | 0.1 | 1.7 | 0.3 |
| 134.9 | A | 5.8 | 0.1 | 0.4 | 0.7 | 0.7 | 0.2 |
| 138.2 | A | 0.0 | 6.3 | 0.1 | 0.7 | 0.5 | 0.0 |
| 146.6 | A | 0.5 | 7.7 | 0.9 | 0.3 | 0.2 | 0.0 |
| 151.8 | A | 0.8 | 0.5 | 3.8 | 0.9 | 4.8 | 0.2 |
| 154.1 | A | 0.1 | 0.0 | 1.4 | 0.7 | 2.9 | 0.0 |
| 161.6 | A | 0.1 | 0.1 | 0.4 | 1.0 | 0.4 | 0.5 |
| 167.2 | A | 0.5 | 0.5 | 0.1 | 0.1 | 0.3 | 0.2 |
| 170.0 | A | 2.2 | 5.4 | 1.2 | 0.0 | 1.3 | 0.0 |
| 171.8 | A | 1.2 | 0.3 | 2.5 | 6.3 | 1.2 | 0.0 |
| 176.4 | A | 2.2 | 0.0 | 0.1 | 0.1 | 0.9 | 0.0 |
| 182.4 | A | 0.0 | 2.0 | 0.0 | 0.2 | 0.1 | 0.0 |
| 193.2 | A | 0.0 | 0.9 | 0.0 | 0.1 | 2.3 | 0.2 |
| 196.0 | A | 0.3 | 0.1 | 2.5 | 0.8 | 0.2 | 0.1 |
| 202.9 | A | 2.3 | 6.4 | 4.8 | 3.0 | 0.2 | 0.0 |
| 207.8 | A | 0.1 | 0.0 | 2.3 | 3.2 | 0.0 | 0.0 |
| 217.0 | A | 0.1 | 1.1 | 0.7 | 4.3 | 2.2 | 0.1 |
| 227.3 | A | 6.3 | 0.7 | 0.2 | 0.0 | 0.9 | 1.3 |
| 230.0 | A | 1.0 | 3.9 | 2.3 | 0.6 | 0.8 | 0.1 |
| 232.0 | A | 0.6 | 0.1 | 0.0 | 1.1 | 0.7 | 6.2 |
| 233.0 | A | 1.6 | 0.0 | 1.5 | 3.3 | 5.3 | 2.2 |
| 241.6 | A | 0.0 | 0.1 | 0.0 | 0.1 | 10.6 | 1.7 |
| 251.4 | A | 0.0 | 5.8 | 0.0 | 0.0 | 0.7 | 0.3 |
| 256.4 | A | 0.6 | 9.2 | 6.7 | 0.5 | 0.1 | 0.3 |
| 261.7 | A | 0.6 | 4.1 | 0.4 | 0.4 | 3.0 | 0.2 |
| 266.4 | A | 0.8 | 0.0 | 0.7 | 0.0 | 0.0 | 6.0 |
| 271.4 | A | 0.0 | 11.0 | 5.8 | 0.3 | 0.1 | 0.0 |
| 285.0 | A | 1.1 | 0.1 | 3.2 | 0.1 | 2.3 | 0.1 |
| 288.6 | A | 5.7 | 0.0 | 4.0 | 0.0 | 1.0 | 0.4 |
| 294.1 | A | 0.3 | 1.7 | 1.2 | 0.3 | 3.1 | 0.2 |
| 298.1 | A | 3.2 | 5.7 | 0.0 | 2.9 | 0.8 | 0.1 |
| 307.3 | A | 2.8 | 0.8 | 0.3 | 1.6 | 0.0 | 0.7 |
| 308.3 | A | 1.4 | 0.0 | 0.0 | 0.0 | 0.0 | 0.8 |
| 314.3 | A | 0.2 | 3.6 | 0.0 | 0.0 | 0.1 | 0.1 |
| 327.1 | A | 0.9 | 0.2 | 0.0 | 2.8 | 3.0 | 0.5 |
| 336.3 | A | 0.3 | 0.4 | 0.2 | 0.3 | 0.1 | 1.6 |
| 341.1 | A | 0.8 | 0.4 | 0.1 | 0.9 | 0.4 | 1.4 |
| 348.1 | A | 0.2 | 0.0 | 0.0 | 0.0 | 3.2 | 0.1 |
| 377.8 | A | 1.4 | 0.4 | 0.0 | 0.2 | 0.0 | 0.1 |
| 395.2 | A | 2.0 | 0.9 | 6.1 | 0.7 | 0.0 | 0.0 |
| 431.2 | A | 0.1 | 0.1 | 5.4 | 1.4 | 0.0 | 0.2 |
| 467.9 | A | 3.0 | 3.2 | 0.5 | 1.5 | 0.0 | 1.5 |
| 484.6 | A | 1.1 | 0.3 | 0.6 | 0.1 | 0.1 | 1.1 |
| 492.0 | A | 0.2 | 0.8 | 0.0 | 0.1 | 2.4 | 1.8 |
| 502.5 | A | 4.7 | 6.2 | 1.8 | 0.5 | 0.4 | 0.7 |
| 511.2 | A | 0.0 | 0.1 | 0.2 | 0.3 | 0.3 | 1.4 |
| 528.4 | A | 0.0 | 0.1 | 0.2 | 0.1 | 0.9 | 3.1 |
| 533.9 | A | 0.7 | 2.6 | 8.0 | 0.7 | 2.5 | 0.2 |
| 562.8 | A | 3.8 | 1.3 | 11.5 | 2.3 | 0.4 | 0.1 |
| 594.9 | A | 8.6 | 12.2 | 17.2 | 2.0 | 1.6 | 0.0 |
| 625.6 | A | 26.1 | 2.8 | 1.7 | 0.0 | 0.5 | 0.5 |
| 639.5 | A | 6.4 | 0.2 | 7.9 | 0.2 | 1.1 | 0.9 |
| 652.1 | A | 100.0 | 77.8 | 52.9 | 1.5 | 0.0 | 1.9 |
| 671.5 | A | 1.0 | 5.7 | 4.3 | 1.1 | 0.0 | 0.0 |
| 682.3 | A | 2.0 | 1.0 | 3.6 | 0.2 | 1.0 | 0.6 |
| 702.3 | A | 1.4 | 0.9 | 0.1 | 0.0 | 0.0 | 0.0 |
| 735.9 | A | 0.7 | 1.3 | 7.6 | 0.2 | 0.0 | 0.1 |
| 746.7 | A | 8.8 | 9.2 | 1.6 | 0.2 | 0.0 | 1.3 |
| 782.2 | A | 1.1 | 0.7 | 5.5 | 4.2 | 0.0 | 0.0 |
| 807.9 | A | 19.4 | 17.0 | 75.2 | 0.6 | 0.1 | 0.0 |

The polar modes' values are for transverse waves, and a geometry that makes a longitudinal or an oblique wave would shift them.

The Raman tensors are static ones, which hold for a laser well below the crystal's electronic transitions. On its k-mesh, r²SCAN+rVV10+U gives 2.14 eV for both the gap and the smallest direct gap. The HSE06 run for the field gives a gap of 1.93 eV on its own mesh. The laser's 2.33 eV is above every gap calculated here, so the crystal is likely to absorb the light and scatter it resonantly.

These gaps are only a guide to where absorption starts, since semilocal functionals tend to make gaps too small, a k-mesh can miss the band edges, and excitons are left out. The modes' frequencies and symmetries don't depend on the laser, but the strengths are those of scattering far from resonance, and a spectrum measured with this laser may have different ones.

A band gap doesn't give the energies of any transitions within the f shell of Ce and the d shell of V, which can lie below it. One near the laser's energy could change the lines' strengths.

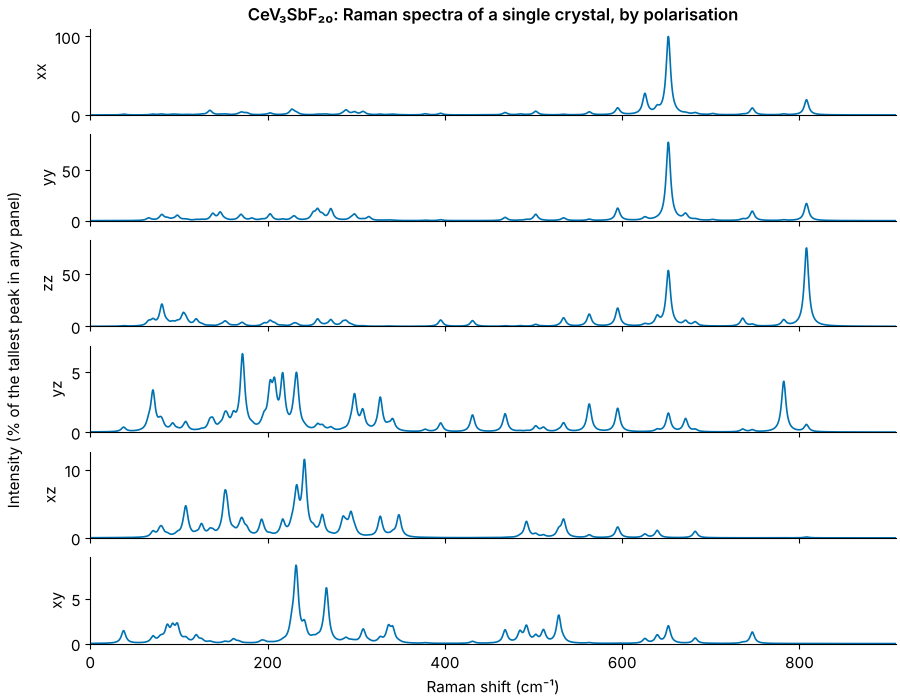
The Raman spectra of a single crystal of polymorph S1 of CeV3SbF20 at 532 nm and 300 K, with resonance left out. Each panel's two letters are the Cartesian axes along which the incoming and the scattered light are polarised, and each has its own scale. Lines are drawn 6 cm⁻¹ wide.
